# The orderings of MgHg2B12O21 on framework F2

The nominal charges in MgHg2B12O21 are Mg +2, Hg +2, B +3 and O -2. This lists ways in which its elements can be arranged on one framework, each relaxed, atoms and cell together. These energies come from a learned interatomic potential, not from DFT, and are for static structures at zero pressure.

Framework F2 was taken from state S2. In its cell of 36 atoms, Mg and Hg share sites, which gives 3 arrangements. With the shared sites taken as alike it has space group P312, and 18 symmetry operations map the cell on itself. Symmetry leaves 1 distinct ones, and all were relaxed.

The mean cell, in Å and degrees: a 7.591, b 7.591, c 8.005, α 90.0, β 118.3, γ 120.0
Its other atoms, in fractional coordinates:
B 0.465 0.900 0.697
B 0.824 0.745 0.236
B 0.202 0.768 0.303
B 0.176 0.922 0.765
B 0.132 0.232 0.697
B 0.490 0.079 0.236
B 0.870 0.101 0.303
B 0.843 0.255 0.764
B 0.797 0.565 0.697
B 0.157 0.412 0.236
B 0.535 0.434 0.303
B 0.510 0.588 0.764
O 0.109 0.053 0.778
O 0.390 0.002 0.780
O 0.393 0.390 0.780
O 0.942 0.665 0.222
O 0.277 0.946 0.220
O 0.333 0.837 0.500
O 0.889 0.943 0.220
O 0.777 0.387 0.780
O 0.054 0.334 0.776
O 0.057 0.722 0.776
O 0.610 0.999 0.224
O 0.945 0.280 0.222
O 0.004 0.167 0.500
O 0.557 0.277 0.222
O 0.441 0.719 0.776
O 0.722 0.668 0.778
O 0.725 0.056 0.778
O 0.274 0.331 0.220
O 0.613 0.614 0.224
O 0.663 0.496 0.500
O 0.225 0.611 0.224
The shared sites:
1 0.000 0.000 0.999
2 0.667 0.334 0.001
3 0.333 0.667 0.000

Each line gives the elements on the shared sites in that order, the space group before relaxing if it isn't P1, the number of arrangements that symmetry makes the same as this one, the relaxed volume in Å³/atom, and the energy in meV per atom above the lowest state of MgHg2B12O21 that the search found. 

Mg Hg Hg, R3, ×3, 9.29, +1.4

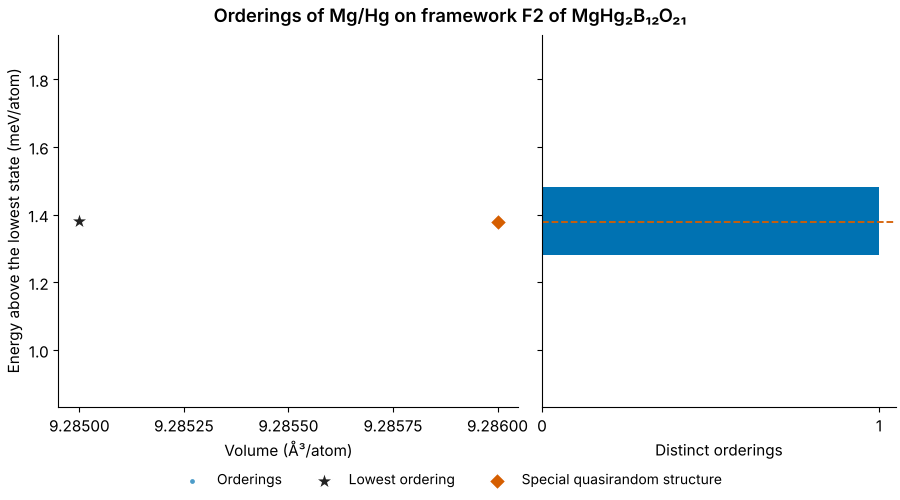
The 1 distinct orderings of Mg/Hg in the 36-atom cell of framework F2 lie from +1.4 to +1.4 meV/atom once relaxed. The special quasirandom structure lies at +1.4. The mean over all arrangements is +1.4.
